# Raman spectra of a single crystal: LiCrGaCuCl6, polymorph F1

The nominal charges in LiCrGaCuCl6 are Li +1, Cr +3, Ga +1, Cu +1 and Cl -1.

The state of this polymorph that was run is F1-1.

The modes are from r²SCAN+rVV10 with a Hubbard U of 2.81 eV on Cr, and the response to a field from HSE06, in our DFT code. The log of the vibrations tells of the spins and the U.

A single crystal shows a mode's Raman tensor entry by entry. With the laser polarised along i and the analyser along j, a line's area goes as the square of the entry ij, summed over a degenerate mode's partners, times (ν₀ − ν)⁴ (n + 1)/ν, as in a powder. The tensors are those calculated for the Raman spectrum, in the Cartesian axes of the relaxed cell, and are printed in its log.

The largest area is that of the mode at 28 cm⁻¹ (A) in the geometry zz, where the squared entry is 0.1393 Å⁴/amu. With that as 100, at 532 nm and 300 K, the areas are:

| cm⁻¹ | Symmetry | xx | yy | zz | yz | xz | xy |
| --- | --- | --- | --- | --- | --- | --- | --- |
| 28.1 | A | 9.2 | 7.8 | 100.0 | 0.4 | 0.0 | 2.1 |
| 31.1 | A | 2.6 | 0.6 | 1.8 | 2.2 | 1.1 | 2.8 |
| 36.8 | A | 1.1 | 1.4 | 53.8 | 1.5 | 0.5 | 0.3 |
| 42.4 | A | 0.0 | 0.2 | 0.2 | 1.4 | 9.7 | 1.3 |
| 44.7 | A | 0.2 | 0.9 | 2.3 | 4.3 | 0.8 | 0.1 |
| 55.3 | A | 1.0 | 0.0 | 5.1 | 0.4 | 0.7 | 0.0 |
| 67.9 | A | 0.8 | 1.9 | 0.0 | 0.0 | 0.0 | 2.1 |
| 71.7 | A | 0.2 | 0.1 | 0.2 | 0.1 | 0.3 | 2.2 |
| 78.7 | A | 0.9 | 0.1 | 4.5 | 0.2 | 0.2 | 0.0 |
| 82.7 | A | 0.5 | 2.8 | 0.1 | 1.3 | 2.5 | 1.4 |
| 86.7 | A | 2.7 | 0.7 | 0.3 | 0.4 | 0.5 | 0.1 |
| 91.3 | A | 0.7 | 0.9 | 1.2 | 0.0 | 2.6 | 0.7 |
| 97.7 | A | 0.4 | 0.0 | 4.7 | 2.6 | 1.2 | 3.0 |
| 101.6 | A | 0.2 | 0.2 | 0.0 | 1.7 | 0.8 | 1.4 |
| 103.4 | A | 0.2 | 1.4 | 3.3 | 0.3 | 2.5 | 0.2 |
| 108.2 | A | 1.3 | 3.0 | 0.1 | 0.9 | 0.1 | 1.2 |
| 112.6 | A | 1.0 | 1.1 | 0.1 | 1.1 | 1.6 | 0.0 |
| 114.8 | A | 0.4 | 1.4 | 0.7 | 0.5 | 0.6 | 1.7 |
| 119.7 | A | 0.3 | 0.8 | 2.6 | 0.0 | 0.3 | 0.2 |
| 122.9 | A | 0.2 | 4.0 | 1.3 | 0.1 | 0.3 | 1.0 |
| 126.0 | A | 0.0 | 3.7 | 10.8 | 0.0 | 1.3 | 1.6 |
| 130.5 | A | 6.9 | 3.3 | 3.1 | 0.0 | 0.6 | 0.2 |
| 134.3 | A | 0.4 | 2.9 | 0.2 | 0.0 | 0.2 | 0.5 |
| 140.5 | A | 0.4 | 0.0 | 1.1 | 0.0 | 0.2 | 3.3 |
| 144.2 | A | 2.1 | 4.0 | 0.0 | 0.0 | 0.6 | 0.6 |
| 148.8 | A | 5.9 | 0.5 | 0.6 | 0.1 | 0.2 | 1.4 |
| 154.4 | A | 0.5 | 5.1 | 0.2 | 0.1 | 0.3 | 0.1 |
| 161.6 | A | 0.5 | 2.8 | 5.6 | 0.6 | 0.4 | 0.4 |
| 165.4 | A | 3.9 | 0.0 | 0.7 | 0.1 | 0.4 | 3.2 |
| 181.0 | A | 2.0 | 0.9 | 14.1 | 1.1 | 0.0 | 3.2 |
| 183.0 | A | 0.4 | 1.7 | 1.1 | 0.3 | 0.1 | 0.4 |
| 187.0 | A | 0.0 | 0.0 | 1.7 | 0.0 | 1.8 | 0.2 |
| 189.4 | A | 7.3 | 3.6 | 0.7 | 0.1 | 0.4 | 0.7 |
| 199.7 | A | 0.1 | 0.4 | 15.3 | 0.3 | 0.0 | 0.4 |
| 201.9 | A | 0.0 | 0.7 | 0.1 | 0.0 | 0.0 | 0.0 |
| 210.5 | A | 6.1 | 0.7 | 8.6 | 0.3 | 0.8 | 11.3 |
| 214.3 | A | 1.1 | 3.6 | 3.2 | 0.3 | 0.0 | 0.0 |
| 231.2 | A | 0.5 | 0.0 | 0.3 | 0.0 | 1.3 | 0.7 |
| 234.6 | A | 4.1 | 14.2 | 28.6 | 0.6 | 0.4 | 1.9 |
| 235.6 | A | 0.6 | 15.4 | 23.9 | 0.6 | 0.6 | 0.3 |
| 237.5 | A | 25.1 | 0.5 | 18.5 | 1.6 | 1.6 | 0.3 |
| 245.6 | A | 0.1 | 0.4 | 1.1 | 0.1 | 0.1 | 0.6 |
| 253.6 | A | 0.9 | 2.4 | 10.3 | 0.2 | 0.2 | 0.5 |
| 266.7 | A | 0.2 | 0.2 | 0.1 | 0.0 | 1.7 | 0.2 |
| 270.6 | A | 4.6 | 1.8 | 12.4 | 1.7 | 0.1 | 0.1 |
| 273.1 | A | 0.8 | 2.4 | 0.5 | 0.7 | 0.1 | 0.1 |
| 274.6 | A | 0.1 | 0.8 | 1.6 | 0.0 | 0.0 | 0.1 |
| 292.2 | A | 1.9 | 0.6 | 0.2 | 0.1 | 0.1 | 0.4 |
| 299.6 | A | 0.4 | 0.0 | 0.5 | 0.7 | 2.1 | 0.0 |
| 303.5 | A | 0.0 | 0.0 | 0.1 | 1.6 | 0.3 | 0.1 |
| 309.4 | A | 0.5 | 0.0 | 0.1 | 0.8 | 0.4 | 0.0 |
| 314.7 | A | 2.4 | 2.8 | 0.0 | 0.0 | 0.3 | 0.0 |
| 318.4 | A | 2.0 | 0.5 | 0.0 | 0.4 | 0.6 | 0.5 |
| 323.7 | A | 0.1 | 0.1 | 0.1 | 0.0 | 0.0 | 0.3 |
| 329.7 | A | 0.0 | 0.0 | 0.0 | 1.9 | 0.1 | 3.2 |
| 340.8 | A | 1.5 | 2.3 | 0.5 | 0.3 | 0.0 | 0.4 |
| 364.7 | A | 22.7 | 26.8 | 4.0 | 0.0 | 0.2 | 0.0 |

The polar modes' values are for transverse waves, and a geometry that makes a longitudinal or an oblique wave would shift them.

The Raman tensors are static ones, which hold for a laser well below the crystal's electronic transitions. On its k-mesh, r²SCAN+rVV10+U gives a gap of 1.65 eV and a smallest direct gap of 1.72 eV. The HSE06 run for the field gives a gap of 3.07 eV on its own mesh. The laser's 2.33 eV lies within the range of these gaps, so the light may be absorbed, and the scattering may be resonant or nearly so.

These gaps are only a guide to where absorption starts, since semilocal functionals tend to make gaps too small, a k-mesh can miss the band edges, and excitons are left out. The modes' frequencies and symmetries don't depend on the laser, but the strengths are those of scattering far from resonance, and a spectrum measured with this laser may have different ones.

A band gap doesn't give the energies of any transitions within the d shell of Cr, which can lie below it. One near the laser's energy could change the lines' strengths.

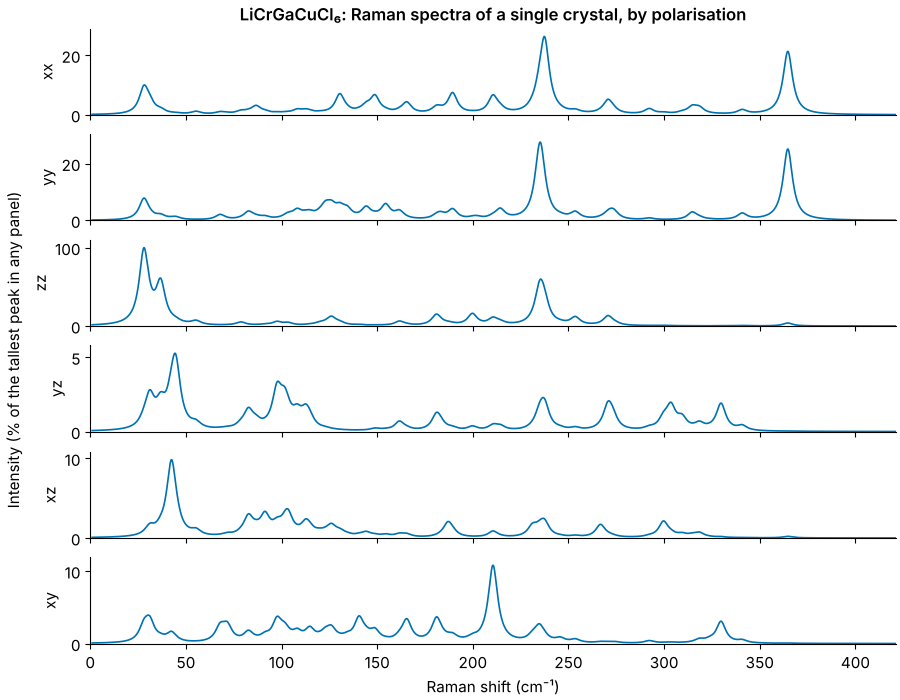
The Raman spectra of a single crystal of polymorph F1 of LiCrGaCuCl6 at 532 nm and 300 K, with resonance left out. Each panel's two letters are the Cartesian axes along which the incoming and the scattered light are polarised, and each has its own scale. Lines are drawn 6 cm⁻¹ wide.
